# Vibrations at the zone centre, in DFT: PoGeO3, polymorph S7

The nominal charges in PoGeO3 are Po +2, Ge +4 and O -2.

## The relaxed cell

Frequencies are curvatures of the energy at its minimum, and a low one moves a lot with a small error in the structure. So the cell and the atoms were relaxed again with the settings that give the forces: r²SCAN+rVV10 in our DFT code, with projector-augmented waves up to 500 eV and a mesh of 6×5×4 k-points through Γ. All the runs here are without spin polarisation or spin–orbit coupling. Our DFT code's steps follow, between which the energy can also shift slightly as the basis follows the cell. The aim was forces under 0.004 eV/Å and stresses under 0.01 GPa.

| Step | Energy above the lowest (meV/atom) | Largest force component (eV/Å) | Pressure (GPa) |
| --- | --- | --- | --- |
| 1 | 0.576 | 0.1276 | -0.868 |
| 2 | 0.021 | 0.0809 | -0.025 |
| 3 | 0.068 | 0.0859 | -0.059 |
| 4 | 0.017 | 0.0690 | -0.019 |
| 5 | 0.018 | 0.0357 | -0.011 |
| 6 | 0.003 | 0.0041 | -0.005 |
| 7 | 0.000 | 0.0020 | 0.000 |
| 8 | 0.303 | 0.0020 | -0.042 |
| 9 | 0.280 | 0.0013 | -0.004 |
| 10 | 0.278 | 0.0004 | 0.000 |
| 11 | 0.301 | 0.0004 | -0.001 |

The volume went from 13.857 to 13.791 Å³ per atom. The total energy at rest is -4581.4867 eV per atom, which compares only with runs of the same build and settings. The space group is C2/c and the point group 2/m. The gap on this mesh is 0.91 eV. The primitive cell that it returned, averaged over that symmetry, has these vectors, as rows in Å. They fix the Cartesian axes x, y and z of every tensor below:

```
 1.2793   0.0000  -4.7000
-6.8433   0.0000  -0.0021
-3.4216   8.5751  -0.0010
```

The conventional cell, to whose axes a, b and c the modes' labels refer, is:

```
 6.8433   0.0000   0.0021
 0.0000  17.1502   0.0000
-1.2793   0.0000   4.7000
```

| Atom | Fractional coordinates in the primitive cell |
| --- | --- |
| O1 | 0.13523 0.10476 0.08455 |
| O2 | 0.63523 0.18931 0.91545 |
| O3 | 0.36753 0.96154 0.76268 |
| O4 | 0.83282 0.03340 0.59341 |
| O5 | 0.86753 0.72421 0.23732 |
| O6 | 0.33282 0.62681 0.40659 |
| O7 | 0.66704 0.37289 0.59341 |
| O8 | 0.13233 0.27549 0.76268 |
| O9 | 0.16704 0.96630 0.40659 |
| O10 | 0.63233 0.03816 0.23732 |
| O11 | 0.36463 0.81039 0.08455 |
| O12 | 0.86463 0.89494 0.91545 |
| Ge1 | 0.24993 0.04239 0.91491 |
| Ge2 | 0.24993 0.86903 0.26163 |
| Ge3 | 0.74993 0.13067 0.73837 |
| Ge4 | 0.74993 0.95731 0.08509 |
| Po1 | 0.24993 0.27873 0.44224 |
| Po2 | 0.74993 0.39721 0.20529 |
| Po3 | 0.24993 0.60249 0.79471 |
| Po4 | 0.74993 0.72097 0.55776 |

## Displaced cells and force constants

Each atom that symmetry doesn't relate to an earlier one was moved by 0.015 Å, in as many directions as its site's symmetry needs, and in both senses unless symmetry turns one into the other. That takes 30 cells, where there would be 120 without symmetry. Our DFT code returned these energies in eV (at zero smearing) and forces along x, y and z in eV/Å, with the shifts in Å:

```
at rest; energy -91629.734545
O1 0.00021 -0.00006 -0.00030
O2 0.00020 0.00005 -0.00030
O3 -0.00012 0.00029 0.00011
O4 -0.00013 0.00010 -0.00026
O5 -0.00011 -0.00029 0.00013
O6 -0.00011 -0.00007 -0.00025
O7 0.00011 0.00007 0.00025
O8 0.00011 0.00029 -0.00013
O9 0.00013 -0.00010 0.00026
O10 0.00012 -0.00029 -0.00011
O11 -0.00020 -0.00005 0.00030
O12 -0.00021 0.00006 0.00030
Ge1 0.00000 -0.00006 0.00001
Ge2 -0.00002 0.00041 0.00000
Ge3 0.00002 -0.00041 0.00000
Ge4 0.00000 0.00006 -0.00001
Po1 -0.00001 0.00015 -0.00001
Po2 0.00000 -0.00024 -0.00001
Po3 0.00000 0.00024 0.00001
Po4 0.00001 -0.00015 0.00001

O1 moved by 0.00394 0.00000 -0.01447; energy -91629.732703
O1 -0.03952 0.00745 0.24294
O2 0.01030 -0.00485 -0.04348
O3 0.00009 -0.00192 -0.00043
O4 -0.00078 0.00139 -0.00061
O5 -0.02449 -0.01278 -0.00591
O6 0.00053 0.00218 -0.00017
O7 -0.00051 -0.00009 0.00020
O8 0.00068 0.00212 0.00069
O9 0.00000 -0.00176 0.00046
O10 0.00752 0.00207 -0.05652
O11 0.04416 0.00046 -0.02659
O12 -0.01699 0.01686 -0.00511
Ge1 0.02037 -0.00165 -0.02815
Ge2 0.01462 -0.00654 -0.02054
Ge3 -0.00551 -0.00161 0.00109
Ge4 -0.01513 0.00019 -0.06237
Po1 -0.00089 0.00005 0.00123
Po2 0.00547 -0.00231 0.00345
Po3 -0.00035 0.00106 -0.00003
Po4 0.00045 -0.00033 -0.00015

O1 moved by -0.00394 0.00000 0.01447; energy -91629.732656
O1 0.03304 -0.00743 -0.25299
O2 -0.00984 0.00402 0.04302
O3 -0.00028 0.00251 0.00068
O4 0.00052 -0.00116 0.00012
O5 0.02422 0.01219 0.00577
O6 -0.00076 -0.00231 -0.00032
O7 0.00071 0.00019 0.00026
O8 -0.00040 -0.00130 -0.00104
O9 0.00034 0.00132 0.00003
O10 -0.00740 -0.00160 0.05631
O11 -0.04352 -0.00057 0.02707
O12 0.01675 -0.01671 0.00532
Ge1 -0.01923 -0.00012 0.02787
Ge2 -0.01376 0.00870 0.02023
Ge3 0.00536 0.00084 -0.00098
Ge4 0.01869 0.00000 0.07310
Po1 0.00082 0.00017 -0.00126
Po2 -0.00516 0.00178 -0.00345
Po3 0.00032 -0.00054 0.00005
Po4 -0.00043 0.00002 0.00023

O1 moved by -0.01500 0.00000 0.00000; energy -91629.732830
O1 0.22778 -0.01579 0.02554
O2 0.00753 -0.00459 0.01213
O3 -0.00060 0.00429 0.00004
O4 -0.00064 0.00416 0.00087
O5 -0.03036 -0.02671 -0.02250
O6 -0.00153 -0.00558 0.00159
O7 0.00044 -0.00062 0.00021
O8 0.00389 -0.00792 0.00299
O9 0.00213 0.00921 0.00142
O10 0.00206 0.00413 0.01548
O11 -0.03859 -0.00057 0.03448
O12 -0.01016 0.03052 -0.01971
Ge1 -0.06554 0.02694 0.00466
Ge2 -0.05152 -0.01083 0.00189
Ge3 -0.01188 -0.00835 -0.00023
Ge4 -0.05777 0.00193 -0.06316
Po1 0.00369 -0.00297 0.00036
Po2 0.01767 -0.00122 0.00315
Po3 0.00469 0.00196 0.00217
Po4 -0.00129 0.00198 -0.00136

O1 moved by 0.01500 0.00000 0.00000; energy -91629.732813
O1 -0.23202 0.01639 -0.02441
O2 -0.00716 0.00468 -0.01272
O3 0.00031 -0.00372 0.00021
O4 0.00039 -0.00395 -0.00136
O5 0.03043 0.02678 0.02332
O6 0.00128 0.00543 -0.00207
O7 -0.00021 0.00078 0.00027
O8 -0.00359 0.00863 -0.00325
O9 -0.00176 -0.00957 -0.00091
O10 -0.00180 -0.00467 -0.01564
O11 0.03970 0.00045 -0.03509
O12 0.00980 -0.03095 0.02071
Ge1 0.06738 -0.03045 -0.00600
Ge2 0.05292 0.01429 -0.00291
Ge3 0.01199 0.00742 0.00028
Ge4 0.05720 -0.00180 0.06389
Po1 -0.00377 0.00316 -0.00042
Po2 -0.01768 0.00074 -0.00317
Po3 -0.00474 -0.00139 -0.00216
Po4 0.00133 -0.00225 0.00141

O1 moved by -0.00556 0.01393 0.00000; energy -91629.732798
O1 0.09641 -0.21070 0.00762
O2 -0.00137 0.00377 -0.00127
O3 -0.00442 0.00869 0.00033
O4 -0.00262 0.00985 0.00305
O5 0.02528 -0.00085 0.01530
O6 0.00012 0.00238 -0.00295
O7 0.00177 0.00701 -0.00427
O8 0.00643 0.03365 -0.00268
O9 -0.00550 0.04415 0.00586
O10 0.00505 0.00581 0.00883
O11 -0.01520 -0.01890 0.01358
O12 -0.03194 0.02921 -0.03055
Ge1 -0.03198 0.05462 0.00288
Ge2 -0.02341 0.02349 0.00214
Ge3 -0.00184 -0.02374 0.00937
Ge4 -0.02351 0.05345 -0.02313
Po1 0.01456 -0.01439 0.00202
Po2 0.00317 0.00667 0.00159
Po3 -0.00679 0.00112 -0.00032
Po4 -0.00421 -0.01529 -0.00740

O1 moved by 0.00556 -0.01393 0.00000; energy -91629.732757
O1 -0.10403 0.21699 -0.00464
O2 0.00178 -0.00355 0.00039
O3 0.00410 -0.00806 -0.00007
O4 0.00235 -0.00968 -0.00357
O5 -0.02585 -0.00016 -0.01519
O6 -0.00041 -0.00261 0.00248
O7 -0.00154 -0.00689 0.00479
O8 -0.00635 -0.03413 0.00249
O9 0.00571 -0.04332 -0.00537
O10 -0.00476 -0.00641 -0.00902
O11 0.01476 0.01911 -0.01293
O12 0.03254 -0.02965 0.03227
Ge1 0.03813 -0.06219 -0.00582
Ge2 0.02487 -0.02103 -0.00290
Ge3 0.00192 0.02293 -0.00949
Ge4 0.02332 -0.05341 0.02245
Po1 -0.01454 0.01481 -0.00198
Po2 -0.00305 -0.00720 -0.00159
Po3 0.00689 -0.00063 0.00037
Po4 0.00417 0.01508 0.00734

O3 moved by 0.00394 0.00000 -0.01447; energy -91629.732864
O1 0.00024 -0.00146 -0.00092
O2 -0.01399 0.01429 -0.00323
O3 -0.03808 0.05588 0.22310
O4 0.01050 -0.01367 -0.03646
O5 -0.00040 -0.00090 0.00048
O6 -0.00234 -0.00066 -0.00116
O7 -0.01014 -0.00387 -0.00505
O8 0.01977 0.00201 -0.00682
O9 0.00146 -0.00211 -0.00133
O10 0.00145 0.00009 0.00006
O11 0.00186 -0.00542 0.00154
O12 0.01424 -0.00152 -0.05426
Ge1 0.02647 -0.02402 -0.02896
Ge2 -0.00278 0.00326 0.00053
Ge3 -0.01543 -0.01452 -0.07220
Ge4 -0.00543 -0.00002 -0.00181
Po1 0.00291 -0.00114 0.00281
Po2 0.00089 -0.00050 -0.00041
Po3 0.00866 -0.00252 -0.02040
Po4 0.00015 -0.00321 0.00448

O3 moved by -0.00394 0.00000 0.01447; energy -91629.732905
O1 0.00016 0.00133 0.00028
O2 0.01424 -0.01419 0.00288
O3 0.04386 -0.05596 -0.21369
O4 -0.01055 0.01295 0.03547
O5 0.00018 0.00035 -0.00024
O6 0.00209 0.00052 0.00065
O7 0.01031 0.00400 0.00556
O8 -0.02028 -0.00146 0.00652
O9 -0.00118 0.00189 0.00181
O10 -0.00118 -0.00068 -0.00028
O11 -0.00220 0.00517 -0.00099
O12 -0.01481 0.00267 0.05472
Ge1 -0.02811 0.02622 0.02904
Ge2 0.00269 -0.00240 -0.00048
Ge3 0.01201 0.01238 0.06358
Ge4 0.00563 0.00006 0.00169
Po1 -0.00286 0.00142 -0.00270
Po2 -0.00089 0.00001 0.00035
Po3 -0.00885 0.00281 0.02028
Po4 -0.00027 0.00290 -0.00445

O3 moved by -0.01500 0.00000 0.00000; energy -91629.732631
O1 -0.00017 0.00431 -0.00024
O2 -0.03034 0.04014 -0.03423
O3 0.25542 -0.07329 0.02612
O4 -0.00393 0.00680 0.01151
O5 -0.00042 0.00227 -0.00025
O6 -0.00334 0.00404 -0.00369
O7 -0.02634 -0.01823 -0.01327
O8 -0.07484 -0.00077 0.00059
O9 0.00189 0.00448 0.00446
O10 -0.00106 0.00659 0.00094
O11 0.00361 0.00513 0.00189
O12 0.00176 -0.00458 0.00864
Ge1 -0.06199 0.05358 0.00060
Ge2 0.00127 -0.00837 -0.00135
Ge3 -0.03649 0.01035 -0.00719
Ge4 -0.01176 -0.01421 0.00477
Po1 -0.00364 0.00374 -0.00450
Po2 0.00134 -0.00138 0.00020
Po3 -0.02056 -0.00979 0.00535
Po4 0.00960 -0.01078 -0.00037

O3 moved by 0.01500 0.00000 0.00000; energy -91629.732626
O1 0.00074 -0.00450 -0.00038
O2 0.03044 -0.03919 0.03281
O3 -0.25592 0.06768 -0.02814
O4 0.00341 -0.00632 -0.01187
O5 0.00019 -0.00298 0.00052
O6 0.00323 -0.00433 0.00331
O7 0.02665 0.01811 0.01360
O8 0.07485 0.00119 -0.00017
O9 -0.00173 -0.00473 -0.00407
O10 0.00135 -0.00724 -0.00113
O11 -0.00388 -0.00564 -0.00127
O12 -0.00210 0.00445 -0.00783
Ge1 0.05795 -0.04821 0.00157
Ge2 -0.00142 0.00945 0.00138
Ge3 0.03629 -0.01146 0.00575
Ge4 0.01154 0.01459 -0.00490
Po1 0.00349 -0.00365 0.00441
Po2 -0.00131 0.00089 -0.00017
Po3 0.02550 0.01115 -0.00393
Po4 -0.00926 0.01074 0.00050

O3 moved by -0.00556 0.01393 0.00000; energy -91629.732758
O1 -0.00366 0.00840 0.00085
O2 -0.03639 0.02451 -0.03201
O3 0.16496 -0.19346 -0.02800
O4 -0.00564 0.01370 0.02227
O5 0.00221 0.00606 0.00006
O6 0.00300 0.00970 -0.00171
O7 0.00306 -0.00143 0.00179
O8 -0.02864 -0.01053 0.00142
O9 -0.00115 0.00711 0.00272
O10 -0.00676 0.00851 -0.00186
O11 -0.00651 0.03944 0.00042
O12 -0.00361 0.00277 0.00072
Ge1 -0.06669 0.09441 0.02169
Ge2 0.00969 -0.02058 -0.00368
Ge3 -0.01799 0.04044 -0.00243
Ge4 -0.00152 -0.02106 0.01092
Po1 -0.01128 -0.01420 -0.00205
Po2 0.00001 -0.00193 -0.00046
Po3 0.00352 0.01458 0.00899
Po4 0.00339 -0.00644 0.00034

O3 moved by 0.00556 -0.01393 0.00000; energy -91629.732810
O1 0.00412 -0.00864 -0.00145
O2 0.03580 -0.02402 0.03039
O3 -0.15560 0.18458 0.02400
O4 0.00531 -0.01354 -0.02308
O5 -0.00244 -0.00666 0.00021
O6 -0.00327 -0.00976 0.00118
O7 -0.00256 0.00176 -0.00118
O8 0.02865 0.01097 -0.00170
O9 0.00145 -0.00746 -0.00215
O10 0.00697 -0.00907 0.00161
O11 0.00609 -0.03846 0.00015
O12 0.00314 -0.00284 0.00037
Ge1 0.05793 -0.08626 -0.01748
Ge2 -0.00966 0.02138 0.00366
Ge3 0.01801 -0.04117 0.00300
Ge4 0.00150 0.02128 -0.01081
Po1 0.01143 0.01446 0.00201
Po2 0.00001 0.00142 0.00043
Po3 -0.00358 -0.01411 -0.00886
Po4 -0.00330 0.00612 -0.00029

O4 moved by 0.00394 0.00000 -0.01447; energy -91629.733713
O1 0.00144 -0.00375 -0.00014
O2 0.00233 -0.00372 0.00016
O3 0.01207 -0.01954 -0.03518
O4 -0.08613 0.08016 0.09190
O5 -0.00263 -0.00168 -0.00085
O6 -0.00723 -0.00128 -0.00123
O7 0.03342 0.00860 -0.00411
O8 -0.00587 0.00340 -0.00424
O9 0.00863 -0.00642 -0.00702
O10 0.00377 -0.00173 -0.00106
O11 -0.00032 -0.00517 0.00040
O12 0.00044 -0.00726 0.00074
Ge1 -0.00767 0.00813 -0.00052
Ge2 -0.00067 0.00508 0.00023
Ge3 0.03625 -0.03851 -0.02818
Ge4 -0.00180 0.00786 -0.00043
Po1 0.00129 -0.00975 0.00551
Po2 0.00274 -0.00428 -0.00602
Po3 0.00511 0.00258 0.00212
Po4 0.00482 -0.01271 -0.01208

O4 moved by -0.00394 0.00000 0.01447; energy -91629.733710
O1 -0.00098 0.00356 -0.00043
O2 -0.00193 0.00376 -0.00079
O3 -0.01244 0.02090 0.03582
O4 0.08801 -0.08121 -0.09113
O5 0.00239 0.00107 0.00112
O6 0.00680 0.00121 0.00067
O7 -0.03368 -0.00856 0.00454
O8 0.00613 -0.00288 0.00408
O9 -0.00804 0.00589 0.00741
O10 -0.00351 0.00116 0.00081
O11 -0.00009 0.00508 0.00018
O12 -0.00080 0.00709 -0.00012
Ge1 0.00777 -0.00819 0.00044
Ge2 0.00058 -0.00419 -0.00024
Ge3 -0.03775 0.03959 0.02747
Ge4 0.00173 -0.00764 0.00045
Po1 -0.00129 0.00934 -0.00617
Po2 -0.00268 0.00370 0.00586
Po3 -0.00527 -0.00202 -0.00201
Po4 -0.00497 0.01234 0.01207

O4 moved by -0.01500 0.00000 0.00000; energy -91629.732636
O1 -0.00027 0.00242 -0.00109
O2 -0.00115 0.00091 -0.00002
O3 -0.00370 0.00461 0.01003
O4 0.25478 -0.12023 -0.02270
O5 -0.00336 0.00434 -0.00303
O6 -0.00178 0.00869 -0.00790
O7 -0.10379 -0.02027 0.00712
O8 -0.02644 0.01415 -0.01814
O9 -0.00721 0.01044 0.00670
O10 0.00191 0.00183 0.00172
O11 0.00013 0.00160 -0.00025
O12 0.00181 0.00669 0.00065
Ge1 -0.00140 -0.00545 0.00336
Ge2 0.00011 -0.00857 0.00064
Ge3 -0.08791 0.08329 0.01315
Ge4 0.00171 -0.00368 -0.00119
Po1 -0.00803 0.00365 0.00347
Po2 0.00123 -0.00446 -0.00494
Po3 0.00246 0.00356 0.00268
Po4 -0.01909 0.01648 0.00974

O4 moved by 0.01500 0.00000 0.00000; energy -91629.732633
O1 0.00076 -0.00251 0.00055
O2 0.00167 -0.00077 -0.00060
O3 0.00363 -0.00424 -0.00978
O4 -0.25496 0.11417 0.01907
O5 0.00322 -0.00503 0.00336
O6 0.00178 -0.00895 0.00760
O7 0.10351 0.02036 -0.00600
O8 0.02655 -0.01306 0.01748
O9 0.00777 -0.01095 -0.00649
O10 -0.00170 -0.00241 -0.00198
O11 -0.00053 -0.00171 0.00085
O12 -0.00207 -0.00693 -0.00006
Ge1 0.00113 0.00534 -0.00346
Ge2 -0.00019 0.00946 -0.00061
Ge3 0.08148 -0.07592 -0.01079
Ge4 -0.00182 0.00382 0.00120
Po1 0.00760 -0.00347 -0.00408
Po2 -0.00129 0.00395 0.00503
Po3 -0.00209 -0.00295 -0.00260
Po4 0.02556 -0.01819 -0.00866

O4 moved by -0.00556 0.01393 0.00000; energy -91629.732454
O1 -0.00376 0.00914 -0.00287
O2 -0.00544 0.00487 0.00057
O3 -0.00758 0.01319 0.01525
O4 0.20876 -0.21979 -0.05790
O5 0.00258 0.00967 -0.00056
O6 0.00743 0.00297 -0.00215
O7 -0.05719 -0.02345 0.00584
O8 -0.02690 0.01061 -0.01540
O9 -0.01233 0.01116 0.00573
O10 -0.00350 0.00601 0.00131
O11 -0.00071 0.00781 -0.00021
O12 -0.00820 0.04345 -0.00051
Ge1 0.00737 -0.01667 0.01261
Ge2 0.00388 -0.01329 0.00199
Ge3 -0.09505 0.12729 0.02727
Ge4 0.01158 -0.02022 -0.00413
Po1 -0.00936 0.01799 -0.00092
Po2 -0.00369 -0.00064 0.00305
Po3 0.00112 -0.00193 0.00148
Po4 -0.00900 0.03183 0.00953

O4 moved by 0.00556 -0.01393 0.00000; energy -91629.732522
O1 0.00415 -0.00920 0.00225
O2 0.00584 -0.00482 -0.00120
O3 0.00733 -0.01247 -0.01440
O4 -0.19795 0.20891 0.05379
O5 -0.00274 -0.01015 0.00084
O6 -0.00764 -0.00302 0.00153
O7 0.05736 0.02329 -0.00526
O8 0.02648 -0.00974 0.01456
O9 0.01311 -0.01168 -0.00559
O10 0.00372 -0.00672 -0.00156
O11 0.00034 -0.00784 0.00083
O12 0.00783 -0.04211 0.00101
Ge1 -0.00735 0.01647 -0.01244
Ge2 -0.00402 0.01405 -0.00203
Ge3 0.08270 -0.11772 -0.02317
Ge4 -0.01150 0.02018 0.00407
Po1 0.00927 -0.01790 0.00046
Po2 0.00368 0.00014 -0.00299
Po3 -0.00112 0.00248 -0.00149
Po4 0.01053 -0.03215 -0.00919

Ge1 moved by -0.00556 0.01393 0.00000; energy -91629.731498
O1 -0.05430 0.05572 -0.00441
O2 -0.01922 0.05191 -0.01146
O3 -0.06529 0.08342 0.01391
O4 0.00442 -0.01760 -0.00990
O5 -0.01785 -0.01502 -0.00692
O6 -0.00296 -0.01454 0.00577
O7 -0.00534 -0.01139 0.00370
O8 0.02437 0.05537 -0.00673
O9 0.00429 -0.02326 -0.00676
O10 0.00914 -0.01724 0.00032
O11 0.00249 0.04426 0.00744
O12 -0.02340 0.05371 -0.01310
Ge1 0.11599 -0.39125 -0.01421
Ge2 0.01938 0.09787 -0.00541
Ge3 0.02317 0.00540 0.02607
Ge4 0.02249 -0.00678 0.02958
Po1 0.00239 0.04089 -0.00022
Po2 -0.00325 -0.00254 -0.00180
Po3 -0.03405 -0.01404 -0.00646
Po4 -0.00247 0.02510 0.00062

Ge1 moved by 0.00556 -0.01393 0.00000; energy -91629.731499
O1 0.04839 -0.04809 0.00674
O2 0.01994 -0.05189 0.01196
O3 0.07385 -0.09147 -0.01770
O4 -0.00468 0.01781 0.00927
O5 0.01753 0.01442 0.00704
O6 0.00271 0.01441 -0.00626
O7 0.00561 0.01150 -0.00310
O8 -0.02565 -0.05553 0.00704
O9 -0.00399 0.02304 0.00725
O10 -0.00897 0.01668 -0.00045
O11 -0.00152 -0.04288 -0.00739
O12 0.02267 -0.05347 0.01259
Ge1 -0.11899 0.38995 0.01545
Ge2 -0.01907 -0.09542 0.00538
Ge3 -0.02342 -0.00593 -0.02675
Ge4 -0.02227 0.00643 -0.02891
Po1 -0.00245 -0.04072 0.00016
Po2 0.00322 0.00200 0.00174
Po3 0.03451 0.01451 0.00646
Po4 0.00258 -0.02536 -0.00054

Ge1 moved by 0.00394 0.00000 -0.01447; energy -91629.730799
O1 0.02240 -0.00484 -0.02742
O2 -0.04785 0.00146 -0.08152
O3 0.01582 -0.03238 -0.03223
O4 0.00347 -0.00934 0.00233
O5 0.00762 0.00829 0.00199
O6 -0.00172 -0.00694 -0.00064
O7 0.00375 0.00960 0.00288
O8 0.01472 0.03120 -0.03233
O9 -0.00148 0.00677 -0.00015
O10 0.00784 -0.00896 0.00175
O11 0.02282 0.00585 -0.02708
O12 -0.04466 -0.00129 -0.06990
Ge1 -0.12148 0.00054 0.48465
Ge2 -0.02755 0.00031 0.02347
Ge3 0.05773 -0.00164 -0.12148
Ge4 0.06032 0.00135 -0.13652
Po1 0.00009 0.00016 0.00757
Po2 -0.00735 -0.00024 -0.00256
Po3 0.04366 0.00024 0.01126
Po4 -0.00814 -0.00013 -0.00407

Ge2 moved by -0.00556 0.01393 0.00000; energy -91629.731433
O1 -0.00798 0.02803 0.01058
O2 -0.01152 -0.01931 -0.00670
O3 0.00865 -0.02106 -0.00126
O4 0.00827 -0.01174 -0.00262
O5 -0.00354 0.03475 -0.01911
O6 0.04314 0.07005 -0.01227
O7 -0.00821 -0.00867 0.00217
O8 -0.00765 -0.01372 -0.00058
O9 -0.11142 0.12107 0.02537
O10 -0.02331 0.03834 0.00170
O11 -0.02885 0.02188 -0.01101
O12 0.00273 -0.02135 0.00016
Ge1 0.01903 0.09576 -0.00530
Ge2 0.13672 -0.39373 -0.00947
Ge3 0.00043 0.03212 0.00116
Ge4 0.02319 0.00591 0.02814
Po1 -0.03452 0.00041 -0.00576
Po2 -0.01654 -0.00476 -0.01040
Po3 -0.00076 0.00767 -0.00327
Po4 0.01216 0.03834 0.01848

Ge2 moved by 0.00556 -0.01393 0.00000; energy -91629.731447
O1 0.00740 -0.02962 -0.01079
O2 0.01197 0.01948 0.00622
O3 -0.00889 0.02163 0.00150
O4 -0.00860 0.01202 0.00220
O5 0.00317 -0.03517 0.01908
O6 -0.04185 -0.07003 0.01136
O7 0.00844 0.00889 -0.00174
O8 0.00789 0.01432 0.00031
O9 0.09940 -0.11074 -0.02104
O10 0.02393 -0.03880 -0.00079
O11 0.03329 -0.02828 0.00958
O12 -0.00307 0.02150 0.00039
Ge1 -0.01941 -0.09752 0.00537
Ge2 -0.12928 0.39194 0.00702
Ge3 -0.00043 -0.03315 -0.00119
Ge4 -0.02340 -0.00541 -0.02885
Po1 0.03407 0.00013 0.00582
Po2 0.01659 0.00425 0.01044
Po3 0.00077 -0.00706 0.00328
Po4 -0.01198 -0.03838 -0.01817

Ge2 moved by 0.00394 0.00000 -0.01447; energy -91629.731712
O1 0.01595 -0.00350 -0.02002
O2 0.00306 0.00927 0.00300
O3 -0.00179 0.00617 0.00091
O4 0.00042 -0.00064 0.00032
O5 0.00476 0.00010 -0.05867
O6 0.03418 0.03831 -0.02867
O7 0.00070 0.00083 0.00080
O8 -0.00156 -0.00559 0.00067
O9 0.03337 -0.03722 -0.02873
O10 0.00180 -0.00183 -0.06783
O11 0.01611 0.00262 -0.01974
O12 0.00269 -0.00909 0.00359
Ge1 -0.02767 0.00006 0.02344
Ge2 -0.11529 0.00181 0.36015
Ge3 0.00278 -0.00044 -0.00546
Ge4 0.05228 -0.00122 -0.12296
Po1 0.04702 0.00017 0.00766
Po2 -0.07667 -0.00026 -0.01485
Po3 0.00271 0.00026 0.00453
Po4 0.00516 0.00021 -0.03811

Po1 moved by -0.00556 0.01393 0.00000; energy -91629.733359
O1 0.00440 -0.01880 0.00057
O2 0.00169 -0.01748 0.00010
O3 -0.00494 -0.01141 0.00119
O4 -0.00633 0.01943 0.00789
O5 -0.00668 -0.00269 -0.00448
O6 0.00772 0.02501 -0.00839
O7 0.00046 0.01435 -0.00860
O8 0.00221 -0.01946 0.00028
O9 -0.02349 0.02617 0.00776
O10 0.01366 -0.00255 0.00660
O11 -0.00168 -0.00833 -0.00048
O12 -0.00274 -0.01449 -0.00008
Ge1 0.00256 0.04100 0.00068
Ge2 -0.03407 0.00067 0.00871
Ge3 0.01232 0.03807 0.00539
Ge4 -0.00246 0.02539 -0.00377
Po1 0.07419 -0.14074 0.00970
Po2 -0.00129 0.06141 0.00663
Po3 -0.00694 0.01079 0.00273
Po4 -0.02860 -0.02631 -0.03243

Po1 moved by 0.00556 -0.01393 0.00000; energy -91629.733352
O1 -0.00406 0.01865 -0.00118
O2 -0.00127 0.01741 -0.00071
O3 0.00457 0.01198 -0.00090
O4 0.00611 -0.01896 -0.00809
O5 0.00631 0.00201 0.00477
O6 -0.00797 -0.02495 0.00770
O7 -0.00035 -0.01377 0.00854
O8 -0.00200 0.01995 -0.00062
O9 0.02516 -0.02618 -0.00686
O10 -0.01331 0.00191 -0.00679
O11 0.00124 0.00810 0.00109
O12 0.00216 0.01449 0.00059
Ge1 -0.00229 -0.04062 -0.00071
Ge2 0.03455 0.00038 -0.00875
Ge3 -0.01185 -0.03865 -0.00513
Ge4 0.00259 -0.02508 0.00386
Po1 -0.07569 0.14107 -0.00928
Po2 0.00119 -0.06331 -0.00712
Po3 0.00671 -0.01013 -0.00275
Po4 0.02821 0.02570 0.03233

Po1 moved by 0.00394 0.00000 -0.01447; energy -91629.733952
O1 -0.00036 0.00167 0.00104
O2 -0.00082 -0.00611 -0.00089
O3 -0.00351 -0.00220 0.00112
O4 0.00549 0.00062 0.00728
O5 -0.00307 0.00025 0.00374
O6 0.01494 0.00659 -0.00963
O7 0.00586 -0.00010 0.00679
O8 -0.00323 0.00270 0.00097
O9 0.01457 -0.00665 -0.00915
O10 -0.00272 -0.00083 0.00351
O11 -0.00083 -0.00191 0.00159
O12 -0.00120 0.00604 -0.00028
Ge1 -0.00223 0.00006 0.00696
Ge2 0.00919 0.00042 -0.00262
Ge3 0.03919 0.00014 -0.02886
Ge4 0.00331 0.00015 -0.00097
Po1 -0.02842 0.00039 0.07432
Po2 0.01194 -0.00126 -0.04147
Po3 0.00606 0.00027 -0.00191
Po4 -0.06416 -0.00023 -0.01156

Po2 moved by -0.00556 0.01393 0.00000; energy -91629.733644
O1 0.00772 0.00853 0.00577
O2 0.00350 -0.00318 0.00123
O3 0.00141 -0.00077 0.00111
O4 0.00427 0.00295 0.00586
O5 -0.01891 0.02278 -0.00428
O6 0.00377 -0.00334 0.00500
O7 -0.00335 -0.00037 -0.00350
O8 -0.00046 -0.00116 -0.00018
O9 -0.00213 -0.00357 -0.00058
O10 0.00137 0.01309 0.00616
O11 0.00543 0.00579 0.00192
O12 -0.00001 0.00371 -0.00053
Ge1 -0.00320 -0.00222 -0.00366
Ge2 -0.01662 -0.00421 -0.03403
Ge3 -0.00069 0.00698 0.00083
Ge4 -0.03417 -0.01403 0.00747
Po1 -0.00123 0.06304 0.00444
Po2 0.06021 -0.10544 0.00632
Po3 -0.00002 0.00114 0.00017
Po4 -0.00689 0.01028 0.00047

Po2 moved by 0.00556 -0.01393 0.00000; energy -91629.733658
O1 -0.00720 -0.00881 -0.00631
O2 -0.00311 0.00317 -0.00185
O3 -0.00168 0.00134 -0.00091
O4 -0.00446 -0.00270 -0.00628
O5 0.01755 -0.02328 0.00405
O6 -0.00395 0.00328 -0.00551
O7 0.00352 0.00060 0.00397
O8 0.00067 0.00174 -0.00007
O9 0.00223 0.00348 0.00105
O10 -0.00104 -0.01372 -0.00635
O11 -0.00585 -0.00606 -0.00130
O12 -0.00039 -0.00365 0.00116
Ge1 0.00327 0.00231 0.00375
Ge2 0.01649 0.00479 0.03389
Ge3 0.00084 -0.00775 -0.00085
Ge4 0.03440 0.01452 -0.00741
Po1 0.00126 -0.06168 -0.00405
Po2 -0.05930 0.10365 -0.00638
Po3 0.00000 -0.00061 -0.00016
Po4 0.00676 -0.01064 -0.00047

Po2 moved by 0.00394 0.00000 -0.01447; energy -91629.733858
O1 -0.00140 -0.00147 0.00124
O2 0.00105 0.00130 -0.00001
O3 -0.00028 0.00070 -0.00056
O4 -0.00521 -0.00611 -0.00830
O5 0.01059 0.00370 -0.01969
O6 0.00183 0.00036 0.00096
O7 -0.00507 0.00633 -0.00787
O8 -0.00007 -0.00008 -0.00080
O9 0.00209 -0.00057 0.00143
O10 0.01049 -0.00444 -0.02000
O11 -0.00177 0.00134 0.00191
O12 0.00064 -0.00117 0.00057
Ge1 -0.00232 -0.00011 -0.00116
Ge2 -0.01542 0.00042 0.00184
Ge3 -0.00797 -0.00045 0.00160
Ge4 0.00746 0.00013 0.00139
Po1 0.01878 0.00126 -0.03960
Po2 -0.02584 -0.00121 0.08797
Po3 0.00044 0.00022 -0.00060
Po4 0.01198 -0.00016 -0.00031
```

The force constants are Φ(iα, jβ) = −ΔF(jβ)/Δu(iα), with the forces at rest taken off. In the first cell the force on O1 changes by -0.24514 eV/Å along its shift, so its spring that way is 0.24514/0.015 = 16.342 eV/Å² from this one sense. The two senses are averaged, and symmetry supplies the other atoms.

An exact Φ is symmetric, and each row sums to zero over the atoms, since moving the whole crystal costs nothing. The raw one is asymmetric by 0.0023 eV/Å² in root mean square and 0.038 at most, and its sums miss zero by up to 0.00058. Both faults were taken out. That repair, weighted by the masses and applied to a mode's eigenvector, measures the mode's noise, which is taken as no less than the root-mean-square asymmetry divided by the mode's mean mass, weighted by the squared displacements. For the lowest mode its size is 0.000164 eV/Å²/amu, which is worth 521.47 × √0.000164 = 6.7 cm⁻¹. A mode whose frequency is under its own noise can't be told from zero.

Each site's own block of Φ gives the springs that hold it when all other atoms stand still, and the frequencies at which it would rattle alone:

| Site | Atoms | Principal springs (eV/Å²) | Lone frequencies (cm⁻¹) |
| --- | --- | --- | --- |
| O1 | 4 | 13.60 15.74 18.49 | 481 517 561 |
| O3 | 4 | 7.70 16.81 19.80 | 362 535 580 |
| O4 | 4 | 3.93 7.90 23.38 | 258 366 630 |
| Ge1 | 2 | 20.55 28.04 33.34 | 277 324 353 |
| Ge2 | 2 | 22.70 25.70 28.20 | 292 310 325 |
| Po1 | 2 | 5.25 10.11 13.83 | 83 115 134 |
| Po2 | 2 | 6.11 7.50 11.03 | 89 99 120 |

## The modes

Where an element has no stable isotope, one isotope's mass is used: Po-209. Dividing Φ by the square roots of the two masses gives the dynamical matrix, whose eigenvalues are the squared frequencies. Three are the crystal's rigid translations, which leaves 57 optical modes. The matrix was first split by the point group's representations, so that each mode has a label however close two frequencies lie. By symmetry the optical modes are 13Ag + 17Bg, allowed in Raman spectra alone; 12Au + 15Bu, allowed in infrared spectra alone.

For the highest mode the eigenvalue is 2.1071 eV/Å²/amu, and 521.47 × √2.1071 = 757.0 cm⁻¹. These are transverse frequencies, without the field of a long polar wave. The number of atoms that take part is the inverse of the sum of the squares of their shares of the kinetic energy.

| Mode | cm⁻¹ | THz | Symmetry | Allowed in | Atoms taking part | Kinetic energy and motion |
| --- | --- | --- | --- | --- | --- | --- |
| 1 | 33.6 | 1.01 | Bu | infrared | 4.6 | Po 72%, Ge 18% |
| 2 | 44.7 | 1.34 | Bg | Raman | 4.3 | Po 94% |
| 3 | 63.5 | 1.90 | Ag | Raman | 4.0 | Po 99% |
| 4 | 65.7 | 1.97 | Bg | Raman | 4.4 | Po 79% |
| 5 | 94.5 | 2.83 | Bu | infrared | 5.6 | Po 82% |
| 6 | 95.3 | 2.86 | Bg | Raman | 3.7 | Po 98% |
| 7 | 102.1 | 3.06 | Bu | infrared | 8.2 | Po 57%, Ge 27%, O 15% |
| 8 | 105.2 | 3.15 | Au | infrared | 7.9 | Po 45%, Ge 32%, O 22% |
| 9 | 122.2 | 3.66 | Ag | Raman | 4.0 | Po 100% |
| 10 | 123.7 | 3.71 | Bg | Raman | 5.1 | Po 71%, Ge 21% |
| 11 | 131.1 | 3.93 | Au | infrared | 4.3 | Po 88% |
| 12 | 141.2 | 4.23 | Bu | infrared | 6.9 | Ge 44%, Po 31%, O 25% |
| 13 | 179.7 | 5.39 | Bg | Raman | 7.3 | Ge 71%, O 27% |
| 14 | 195.3 | 5.85 | Bu | infrared | 8.2 | Ge 48%, O 27%, Po 25% |
| 15 | 198.6 | 5.95 | Bg | Raman | 4.8 | Ge 69%, O 21% |
| 16 | 209.2 | 6.27 | Bu | infrared | 5.1 | O 94% |
| 17 | 216.3 | 6.48 | Ag | Raman | 5.8 | Ge 55%, O 45% |
| 18 | 223.8 | 6.71 | Bg | Raman | 8.3 | Po 40%, Ge 32%, O 28% |
| 19 | 235.9 | 7.07 | Bg | Raman | 6.0 | O 84% |
| 20 | 251.3 | 7.53 | Au | infrared | 5.3 | O 90% |
| 21 | 257.6 | 7.72 | Ag | Raman | 3.5 | Ge 77%, O 23% |
| 22 | 276.8 | 8.30 | Bu | infrared | 9.8 | O 65%, Ge 35% |
| 23 | 281.9 | 8.45 | Bg | Raman | 8.6 | O 75%, Ge 24% |
| 24 | 286.2 | 8.58 | Ag | Raman | 6.5 | O 76%, Ge 24% |
| 25 | 286.8 | 8.60 | Bu | infrared | 9.3 | O 54%, Ge 46% |
| 26 | 301.2 | 9.03 | Au | infrared | 5.4 | Ge 77%, O 21% |
| 27 | 342.5 | 10.27 | Bg | Raman | 9.9 | O 81%, Ge 19% |
| 28 | 358.9 | 10.76 | Bu | infrared | 9.1 | O 60%, Ge 37% |
| 29 | 373.6 | 11.20 | Ag | Raman | 10.4 | O 91% |
| 30 | 374.1 | 11.22 | Au | infrared | 13.6 | O 71%, Ge 28% |
| 31 | 389.7 | 11.68 | Bg | Raman | 13.1 | O 56%, Ge 42% |
| 32 | 397.7 | 11.92 | Au | infrared | 10.7 | O 96% |
| 33 | 417.4 | 12.51 | Ag | Raman | 12.2 | O 88% |
| 34 | 422.1 | 12.65 | Bu | infrared | 6.7 | O 78%, Ge 22%; stretches Ge–O |
| 35 | 423.0 | 12.68 | Bu | infrared | 8.7 | O 92%; stretches Ge–O |
| 36 | 442.5 | 13.27 | Bg | Raman | 8.7 | O 63%, Ge 37%; stretches Ge–O |
| 37 | 454.8 | 13.63 | Ag | Raman | 8.0 | O 100%; stretches Ge–O |
| 38 | 455.4 | 13.65 | Bg | Raman | 9.9 | O 76%, Ge 24%; stretches Ge–O |
| 39 | 494.5 | 14.82 | Au | infrared | 5.8 | O 98%; stretches Ge–O |
| 40 | 514.5 | 15.42 | Au | infrared | 6.6 | O 97%; stretches Ge–O |
| 41 | 530.4 | 15.90 | Bu | infrared | 14.1 | O 73%, Ge 27%; stretches Ge–O |
| 42 | 531.3 | 15.93 | Bg | Raman | 9.8 | O 86%; stretches Ge–O |
| 43 | 531.5 | 15.93 | Ag | Raman | 6.5 | O 91%; stretches Ge–O |
| 44 | 550.6 | 16.51 | Au | infrared | 10.2 | O 87%; stretches Ge–O |
| 45 | 564.5 | 16.92 | Bu | infrared | 8.7 | O 87%; stretches Ge–O |
| 46 | 582.4 | 17.46 | Bg | Raman | 10.1 | O 92%; stretches Ge–O |
| 47 | 588.2 | 17.63 | Bu | infrared | 11.3 | O 91%; stretches Ge–O |
| 48 | 596.9 | 17.89 | Ag | Raman | 8.8 | O 96%; stretches Ge–O |
| 49 | 606.7 | 18.19 | Ag | Raman | 7.3 | O 98%; stretches Ge–O |
| 50 | 611.2 | 18.32 | Bg | Raman | 9.3 | O 96%; stretches Ge–O |
| 51 | 631.1 | 18.92 | Au | infrared | 7.4 | O 99%; stretches Ge–O |
| 52 | 642.9 | 19.27 | Bu | infrared | 9.3 | O 94%; stretches Ge–O |
| 53 | 664.7 | 19.93 | Bg | Raman | 6.1 | O 97%; stretches Ge–O |
| 54 | 678.9 | 20.35 | Au | infrared | 7.7 | O 99%; stretches Ge–O |
| 55 | 684.1 | 20.51 | Ag | Raman | 7.2 | O 97%; stretches Ge–O |
| 56 | 726.6 | 21.78 | Au | infrared | 6.2 | O 96%; stretches Ge–O |
| 57 | 757.0 | 22.69 | Ag | Raman | 5.1 | O 95%; stretches Ge–O |

The eigenvectors of the lowest and highest modes follow, weighted by mass and of unit length, with one partner of any degenerate set:

| Atom | 34 cm⁻¹ (Bu) | 45 cm⁻¹ (Bg) | 63 cm⁻¹ (Ag) | 727 cm⁻¹ (Au) | 757 cm⁻¹ (Ag) |
| --- | --- | --- | --- | --- | --- |
| O1 | -0.033 0.002 -0.097 | 0.011 0.020 0.006 | -0.003 0.002 0.000 | -0.023 -0.119 0.010 | -0.030 -0.037 -0.006 |
| O2 | -0.033 -0.002 -0.097 | -0.011 0.020 -0.006 | -0.003 -0.002 0.000 | 0.023 -0.119 -0.010 | -0.030 0.037 -0.006 |
| O3 | -0.032 -0.002 -0.092 | -0.051 -0.019 0.007 | 0.019 0.031 -0.003 | -0.111 -0.031 -0.117 | 0.104 -0.014 0.073 |
| O4 | -0.020 0.004 -0.078 | -0.058 -0.022 0.016 | -0.011 -0.004 -0.020 | -0.373 0.237 0.054 | 0.382 -0.260 -0.079 |
| O5 | -0.032 0.002 -0.092 | 0.051 -0.019 -0.007 | 0.019 -0.031 -0.003 | 0.111 -0.031 0.117 | 0.104 0.014 0.073 |
| O6 | -0.020 -0.004 -0.078 | 0.058 -0.022 -0.016 | -0.011 0.004 -0.020 | 0.373 0.237 -0.054 | 0.382 0.260 -0.079 |
| O7 | -0.020 -0.004 -0.078 | -0.058 0.022 0.016 | 0.011 -0.004 0.020 | 0.373 0.237 -0.054 | -0.382 -0.260 0.079 |
| O8 | -0.032 0.002 -0.092 | -0.051 0.019 0.007 | -0.019 0.031 0.003 | 0.111 -0.031 0.117 | -0.104 -0.014 -0.073 |
| O9 | -0.020 0.004 -0.078 | 0.058 0.022 -0.016 | 0.011 0.004 0.020 | -0.373 0.237 0.054 | -0.382 0.260 0.079 |
| O10 | -0.032 -0.002 -0.092 | 0.051 0.019 -0.007 | -0.019 -0.031 0.003 | -0.111 -0.031 -0.117 | -0.104 0.014 -0.073 |
| O11 | -0.033 -0.002 -0.097 | 0.011 -0.020 0.006 | 0.003 0.002 0.000 | 0.023 -0.119 -0.010 | 0.030 -0.037 0.006 |
| O12 | -0.033 0.002 -0.097 | -0.011 -0.020 -0.006 | 0.003 -0.002 0.000 | -0.023 -0.119 0.010 | 0.030 0.037 0.006 |
| Ge1 | -0.075 0.000 -0.207 | -0.085 0.000 -0.014 | 0.000 0.001 0.000 | 0.000 0.070 0.000 | 0.000 0.024 0.000 |
| Ge2 | -0.055 0.000 -0.191 | 0.084 0.000 0.027 | 0.000 0.021 0.000 | 0.000 -0.117 0.000 | 0.000 -0.151 0.000 |
| Ge3 | -0.055 0.000 -0.191 | -0.084 0.000 -0.027 | 0.000 -0.021 0.000 | 0.000 -0.117 0.000 | 0.000 0.151 0.000 |
| Ge4 | -0.075 0.000 -0.207 | 0.085 0.000 0.014 | 0.000 -0.001 0.000 | 0.000 0.070 0.000 | 0.000 -0.024 0.000 |
| Po1 | 0.290 0.000 0.486 | 0.295 0.000 -0.449 | 0.000 -0.475 0.000 | 0.000 -0.027 0.000 | 0.000 -0.008 0.000 |
| Po2 | -0.166 0.000 -0.103 | 0.276 0.000 -0.323 | 0.000 -0.520 0.000 | 0.000 0.006 0.000 | 0.000 0.000 0.000 |
| Po3 | -0.166 0.000 -0.103 | -0.276 0.000 0.323 | 0.000 0.520 0.000 | 0.000 0.006 0.000 | 0.000 0.000 0.000 |
| Po4 | 0.290 0.000 0.486 | -0.295 0.000 0.449 | 0.000 0.475 0.000 | 0.000 -0.027 0.000 | 0.000 0.008 0.000 |

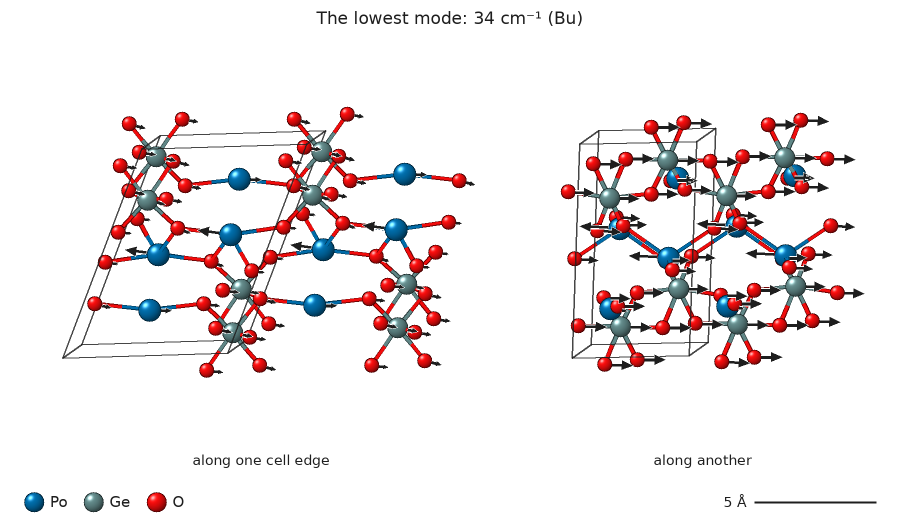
The lowest mode of polymorph S7 of PoGeO3, at 34 cm⁻¹ (Bu). Its kinetic energy and motion: Po 72%, Ge 18%. The arrows give the atoms' displacements, much enlarged and seen along two edges of the cell. Those under 15% of the largest are left out.

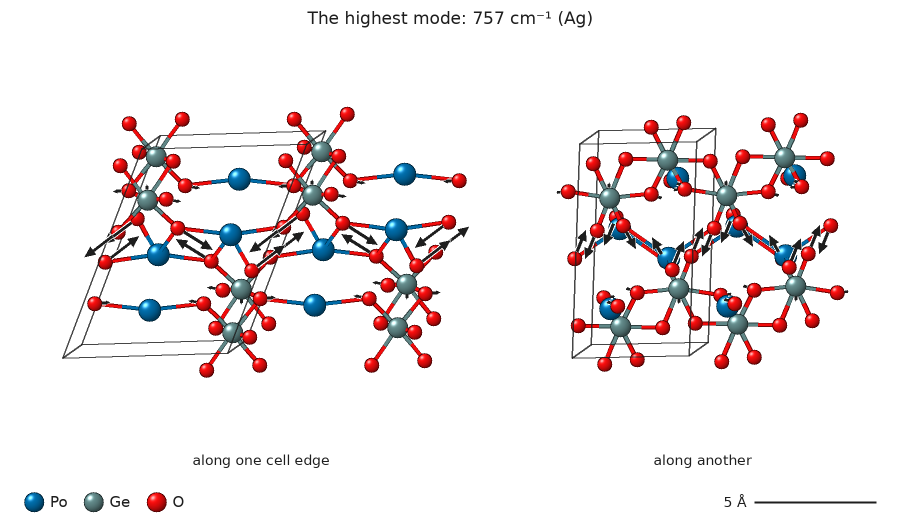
The highest mode of polymorph S7 of PoGeO3, at 757 cm⁻¹ (Ag). Its kinetic energy and motion: O 95%; stretches Ge–O. The arrows give the atoms' displacements, much enlarged and seen along two edges of the cell. Those under 15% of the largest are left out.

## Convergence and error bars

To test the settings, a mode was frozen in, by 0.03 Å for the atom that moves most, in both senses. The table has its normal coordinate Q in Å √amu, and the returned forces projected on it, in eV/(Å √amu). The frequency is 521.47 times the root of (F₋ − F₊)/2Q.

| Mode | k-mesh | Cutoff (eV) | Q | F₊ | F₋ | cm⁻¹ |
| --- | --- | --- | --- | --- | --- | --- |
| 34 cm⁻¹ (Bu) | 6×5×4 | 500 | 0.76607 | -0.003341 | 0.003341 | 34.44 |
| 34 cm⁻¹ (Bu) | 9×7×5 | 500 | 0.76607 | -0.003339 | 0.003339 | 34.43 |
| 34 cm⁻¹ (Bu) | 6×5×4 | 650 | 0.76607 | -0.003313 | 0.003313 | 34.30 |
| 757 cm⁻¹ (Ag) | 6×5×4 | 500 | 0.25599 | -0.517477 | 0.564295 | 758.01 |
| 757 cm⁻¹ (Ag) | 9×7×5 | 500 | 0.25599 | -0.517459 | 0.564329 | 758.01 |
| 757 cm⁻¹ (Ag) | 6×5×4 | 650 | 0.25599 | -0.518062 | 0.562852 | 757.71 |

So the mode at 34 cm⁻¹ (Bu) moves by 0.01 for the finer mesh, 0.14 for the higher cutoff, 0.86 for freezing the mode in place of single atoms and 0.66 for the noise in the force constants, which add in quadrature to ±1.1 cm⁻¹.

So the mode at 757 cm⁻¹ (Ag) moves by 0.01 for the finer mesh, 0.30 for the higher cutoff, 1.04 for freezing the mode in place of single atoms and 0.04 for the noise in the force constants, which add in quadrature to ±1.1 cm⁻¹.

The error bars are numerical, and rounded up. They leave out the functional's own error, which is usually the larger, and all effects of temperature.

## Against the learned potential

The search for structures calculated the same modes in its learned interatomic potential, PET-MAD (pet-mad-s v1.6.0), an open potential that learned r²SCAN, and returned the frequencies in the last column.

| Place | DFT (cm⁻¹) | Potential (cm⁻¹) |
| --- | --- | --- |
| 1 | 34 | 45 |
| 2 | 45 | 61 |
| 3 | 63 | 62 |
| 4 | 66 | 74 |
| 5 | 95 | 80 |
| 6 | 95 | 88 |
| 7 | 102 | 97 |
| 8 | 105 | 107 |
| 9 | 122 | 122 |
| 10 | 124 | 124 |
| 11 | 131 | 131 |
| 12 | 141 | 135 |
| 13 | 180 | 171 |
| 14 | 195 | 185 |
| 15 | 199 | 190 |
| 16 | 209 | 196 |
| 17 | 216 | 203 |
| 18 | 224 | 221 |
| 19 | 236 | 229 |
| 20 | 251 | 250 |
| 21 | 258 | 251 |
| 22 | 277 | 263 |
| 23 | 282 | 271 |
| 24 | 286 | 277 |
| 25 | 287 | 300 |
| 26 | 301 | 314 |
| 27 | 343 | 361 |
| 28 | 359 | 362 |
| 29 | 374 | 366 |
| 30 | 374 | 376 |
| 31 | 390 | 384 |
| 32 | 398 | 404 |
| 33 | 417 | 415 |
| 34 | 422 | 416 |
| 35 | 423 | 435 |
| 36 | 443 | 441 |
| 37 | 455 | 446 |
| 38 | 455 | 457 |
| 39 | 494 | 481 |
| 40 | 514 | 493 |
| 41 | 530 | 514 |
| 42 | 531 | 517 |
| 43 | 531 | 521 |
| 44 | 551 | 536 |
| 45 | 565 | 544 |
| 46 | 582 | 566 |
| 47 | 588 | 579 |
| 48 | 597 | 581 |
| 49 | 607 | 598 |
| 50 | 611 | 616 |
| 51 | 631 | 621 |
| 52 | 643 | 630 |
| 53 | 665 | 647 |
| 54 | 679 | 652 |
| 55 | 684 | 656 |
| 56 | 727 | 721 |
| 57 | 757 | 744 |

Paired in order of frequency, the learned potential's 57 optical modes differ from DFT's by 12 cm⁻¹ in root mean square, and by 28 at most. Above 100 cm⁻¹ the potential is 1.9% lower at the median. Its lowest is 45 cm⁻¹ and its highest 744. Each method is on its own relaxed cell.

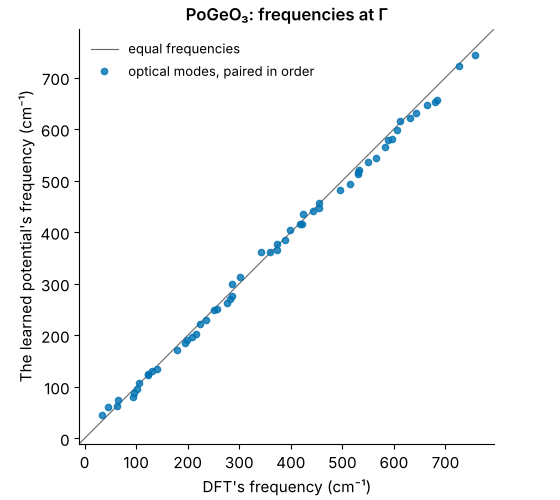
The optical frequencies at Γ of polymorph S7 of PoGeO3, in the learned potential against DFT, paired in order of frequency and not by symmetry. An imaginary frequency is drawn as negative.

```
Our DFT code, r²SCAN+rVV10, a relaxation of the cell and the atoms: 20 atoms (C2/c at rest), 6×5×4 k-points, 500 eV, 40 s on one NVIDIA H100 GPU
Our DFT code, r²SCAN+rVV10, the forces and stress at rest: 20 atoms (C2/c at rest), 6×5×4 k-points, 500 eV, 5 s on one NVIDIA H100 GPU
Our DFT code, r²SCAN+rVV10, the forces of a displaced cell: 20 atoms (C2/c at rest), 6×5×4 k-points, 500 eV, 5 s (median of 30 runs) on one NVIDIA H100 GPU
Our DFT code, r²SCAN+rVV10, the forces of a frozen mode: 20 atoms (C2/c at rest), 6×5×4 k-points, 500 eV, 5 s (median of 4 runs) on one NVIDIA H100 GPU
Our DFT code, r²SCAN+rVV10, the forces of a frozen mode: 20 atoms (C2/c at rest), 9×7×5 k-points, 500 eV, 9 s (median of 4 runs) on one NVIDIA H100 GPU
Our DFT code, r²SCAN+rVV10, the forces of a frozen mode: 20 atoms (C2/c at rest), 6×5×4 k-points, 650 eV, 6 s (median of 4 runs) on one NVIDIA H100 GPU
```

## Limits

Only Γ was calculated, so these modes say nothing of distortions that enlarge the cell. They are harmonic, at 0 K.
